# Inelastic neutron scattering: Ca5Mg4H14S2, polymorph F3

The nominal charges in Ca5Mg4H14S2 are Ca +2, Mg +2, H -1 and S -2.

The phonons here are calculated in the learned interatomic potential that was used for the structure search.

A neutron that creates a phonon loses that phonon's energy, so the scattering at each momentum transfer Q maps the spectrum. For one mode of angular frequency ω and eigenvector e, the strength is |Σ b·exp(−Q·U·Q/2)·(Q·e)/√m|²·(n + 1)·ħ/(2ω). Σ runs over the primitive cell's N atoms, b is the natural element's coherent scattering length in pymatgen's table, U the atom's mean square displacement, m its mass and n the mode's occupation. The dynamical matrix is taken at Q with the atoms' positions in its phases, so e already holds the phase factor through which the atoms interfere. S(Q, E) is the sum of the strengths in an energy bin, averaged over the directions of Q, and divided by N and by the bin's width. Modes under 0.1 THz are left out.

Polymorph F3 is an ensemble of orderings. This covers ordering F3-1 (P1, 50 atoms) and ordering F3-5 (P1, 50 atoms), which stand for 64% and 36% of its weight at 300 K, each for itself and for any uncalculated orderings that are assigned to it.

## Ordering F3-1

The phonons are the learned potential's, from a supercell of 3350 atoms. In each of 40 shells of Q, 0.25 1/Å thick, 100 vectors were drawn at random. The table gives S(Q, E) in thousandths of fm² per meV and atom, averaged over ranges of Q in 1/Å. Empty rows are skipped. Below the optical modes the scattering comes from few of the vectors, and is the least sure. Warming fills the low modes, but its thermal factor also weakens every one-phonon line, so the warm spectrum can lie under the cold one at high energies.

| Energy (meV) | 20 K, Q 0 to 2 | 20 K, Q 2 to 4 | 20 K, Q 4 to 6 | 20 K, Q 6 to 8 | 20 K, Q 8 to 10 | 300 K, Q 2 to 10 |
| --- | --- | --- | --- | --- | --- | --- |
| 0.0 to 2.6 | 0.1 | 1.3 | 0.9 | 0.9 | 7.1 | 16.2 |
| 2.6 to 5.2 | 0.0 | 2.1 | 4.4 | 6.3 | 10.0 | 26.9 |
| 5.2 to 7.8 | 0.2 | 3.9 | 9.3 | 9.5 | 20.6 | 33.8 |
| 7.8 to 10.4 | 0.5 | 7.3 | 23.3 | 28.6 | 41.9 | 57.4 |
| 10.4 to 13.0 | 1.1 | 15.4 | 37.2 | 54.4 | 75.0 | 82.9 |
| 13.0 to 15.6 | 1.2 | 12.5 | 31.2 | 47.1 | 65.1 | 62.4 |
| 15.6 to 18.2 | 1.8 | 14.7 | 39.7 | 61.2 | 86.4 | 73.4 |
| 18.2 to 20.8 | 2.3 | 15.5 | 45.0 | 65.6 | 97.4 | 74.6 |
| 20.8 to 23.4 | 2.1 | 13.3 | 37.1 | 58.4 | 83.0 | 59.5 |
| 23.4 to 26.0 | 1.7 | 10.8 | 29.2 | 45.9 | 67.9 | 44.5 |
| 26.0 to 28.6 | 1.3 | 8.3 | 22.8 | 36.9 | 51.8 | 32.5 |
| 28.6 to 31.2 | 1.3 | 8.1 | 19.8 | 32.3 | 47.6 | 27.8 |
| 31.2 to 33.8 | 1.1 | 7.1 | 17.0 | 27.7 | 41.8 | 23.3 |
| 33.8 to 36.4 | 1.2 | 7.0 | 17.5 | 26.9 | 41.2 | 22.4 |
| 36.4 to 39.0 | 1.0 | 5.8 | 15.2 | 22.9 | 36.5 | 19.2 |
| 39.0 to 41.6 | 0.7 | 4.0 | 9.4 | 14.6 | 24.7 | 12.1 |
| 41.6 to 44.2 | 0.1 | 0.4 | 1.0 | 1.4 | 2.0 | 1.1 |
| 49.4 to 51.9 | 0.1 | 1.6 | 3.6 | 3.4 | 3.4 | 2.4 |
| 51.9 to 54.5 | 0.1 | 1.8 | 3.7 | 3.7 | 2.8 | 2.5 |
| 54.5 to 57.1 | 0.1 | 1.6 | 2.8 | 3.3 | 2.9 | 2.1 |
| 57.1 to 59.7 | 0.1 | 2.9 | 4.1 | 5.4 | 4.7 | 3.3 |
| 59.7 to 62.3 | 0.3 | 6.7 | 12.5 | 13.5 | 12.0 | 9.2 |
| 62.3 to 64.9 | 0.1 | 2.9 | 5.3 | 5.1 | 4.1 | 3.6 |
| 64.9 to 67.5 | 0.0 | 0.9 | 1.6 | 1.8 | 1.5 | 1.1 |
| 67.5 to 70.1 | 0.6 | 10.6 | 18.6 | 20.7 | 16.0 | 13.0 |
| 70.1 to 72.7 | 0.2 | 5.1 | 8.1 | 9.5 | 7.9 | 6.0 |
| 75.3 to 77.9 | 0.2 | 5.8 | 11.5 | 11.9 | 10.1 | 8.3 |
| 77.9 to 80.5 | 0.5 | 10.1 | 18.6 | 20.8 | 17.0 | 14.0 |
| 80.5 to 83.1 | 0.8 | 15.7 | 29.9 | 32.0 | 27.6 | 21.9 |
| 83.1 to 85.7 | 0.4 | 7.1 | 12.1 | 14.1 | 13.0 | 9.5 |
| 85.7 to 88.3 | 0.7 | 9.7 | 18.2 | 20.6 | 17.7 | 13.6 |
| 88.3 to 90.9 | 0.4 | 6.5 | 11.7 | 13.8 | 11.6 | 9.1 |
| 90.9 to 93.5 | 0.6 | 9.9 | 18.5 | 21.3 | 18.8 | 14.3 |
| 93.5 to 96.1 | 1.0 | 11.9 | 23.7 | 27.9 | 23.4 | 18.3 |
| 96.1 to 98.7 | 1.1 | 15.1 | 27.9 | 30.7 | 29.1 | 21.5 |
| 98.7 to 101.3 | 1.3 | 15.6 | 28.2 | 32.6 | 29.5 | 22.1 |
| 101.3 to 103.9 | 1.4 | 14.8 | 27.8 | 31.9 | 29.3 | 21.8 |
| 103.9 to 106.5 | 1.5 | 12.7 | 23.9 | 28.8 | 25.5 | 19.1 |
| 106.5 to 109.1 | 1.9 | 15.8 | 31.5 | 36.8 | 32.9 | 24.5 |
| 109.1 to 111.7 | 0.9 | 10.7 | 19.5 | 23.3 | 21.5 | 15.8 |
| 111.7 to 114.3 | 1.3 | 11.9 | 22.6 | 29.3 | 26.7 | 19.0 |
| 114.3 to 116.9 | 1.8 | 16.3 | 30.6 | 36.9 | 34.1 | 24.9 |
| 116.9 to 119.5 | 2.6 | 17.3 | 35.4 | 40.9 | 40.8 | 28.4 |
| 119.5 to 122.1 | 2.2 | 14.1 | 27.3 | 36.1 | 31.3 | 22.9 |
| 122.1 to 124.7 | 2.2 | 13.1 | 26.5 | 33.6 | 30.9 | 21.8 |
| 124.7 to 127.3 | 2.2 | 12.3 | 24.9 | 31.0 | 28.6 | 20.4 |
| 127.3 to 129.9 | 2.6 | 13.3 | 26.7 | 35.7 | 32.3 | 22.6 |
| 129.9 to 132.5 | 3.2 | 14.5 | 30.8 | 37.6 | 36.1 | 25.0 |
| 132.5 to 135.1 | 2.9 | 10.7 | 22.9 | 29.8 | 28.9 | 19.2 |
| 135.1 to 137.7 | 3.5 | 12.9 | 27.7 | 37.7 | 33.1 | 23.1 |
| 137.7 to 140.3 | 2.5 | 9.5 | 19.6 | 26.8 | 24.2 | 16.8 |
| 140.3 to 142.9 | 1.5 | 6.6 | 14.2 | 17.9 | 17.0 | 11.7 |
| 142.9 to 145.5 | 1.6 | 6.6 | 13.6 | 18.5 | 16.5 | 11.5 |
| 145.5 to 148.1 | 2.8 | 10.7 | 23.5 | 31.4 | 28.4 | 19.5 |
| 148.1 to 150.7 | 2.7 | 9.3 | 20.1 | 26.8 | 24.1 | 16.6 |
| 150.7 to 153.2 | 2.1 | 7.8 | 15.7 | 21.9 | 20.2 | 13.6 |
| 153.2 to 155.8 | 1.9 | 6.4 | 14.6 | 20.1 | 18.9 | 12.6 |
| 155.8 to 158.4 | 0.9 | 3.3 | 7.1 | 9.9 | 9.3 | 6.1 |
| 158.4 to 161.0 | 1.2 | 3.8 | 7.8 | 10.2 | 9.9 | 6.5 |
| 161.0 to 163.6 | 1.5 | 6.4 | 13.2 | 20.0 | 17.6 | 11.9 |
| 163.6 to 166.2 | 2.0 | 6.1 | 13.9 | 20.0 | 16.4 | 11.4 |
| 166.2 to 168.8 | 1.0 | 3.4 | 7.1 | 9.1 | 8.6 | 5.5 |
| 197.4 to 200.0 | 0.7 | 2.6 | 5.7 | 8.0 | 7.3 | 4.5 |

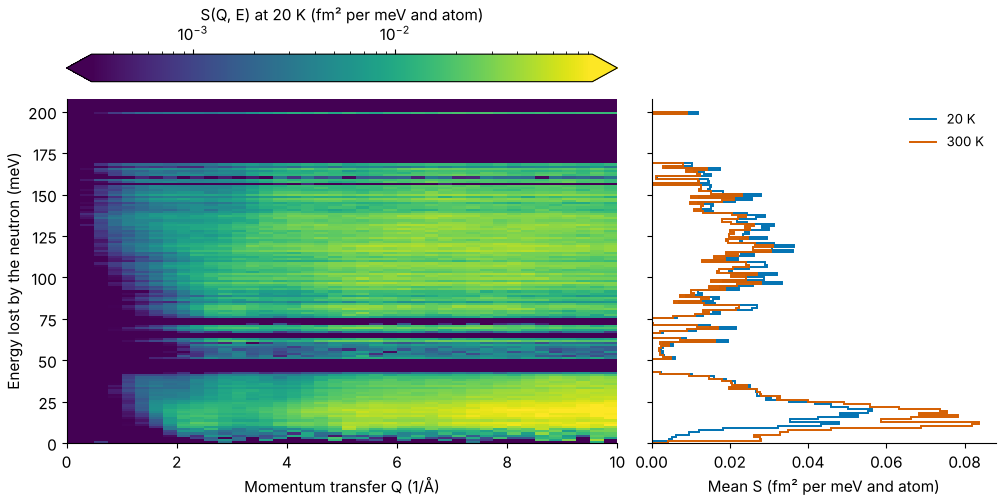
The coherent one-phonon scattering by a powder of ordering F3-1 at 20 K (left, on a logarithmic scale), and its mean over Q from 2 to 10 1/Å at two temperatures (right). The speckle comes from sampling 100 vectors in each shell of Q.

These are the peaks of the mean spectrum at 20 K. A peak is a bin, 1.30 meV wide, that stands over three combined standard errors above the dip between it and any higher one. The search starts after the first bin that lies wholly above 0.1 THz, and at most the ten highest are listed.

| Energy (meV) | THz | S (fm² per meV and atom) | Standard error of S over ten batches of directions |
| --- | --- | --- | --- |
| 12.3 | 2.98 | 0.0478 | ±0.0012 |
| 16.2 | 3.93 | 0.0528 | ±0.0007 |
| 20.1 | 4.87 | 0.0564 | ±0.0007 |
| 96.8 | 23.39 | 0.0332 | ±0.0004 |
| 101.9 | 24.65 | 0.0321 | ±0.0003 |
| 107.1 | 25.91 | 0.0296 | ±0.0006 |
| 116.2 | 28.11 | 0.0362 | ±0.0005 |
| 118.8 | 28.73 | 0.0364 | ±0.0007 |
| 129.2 | 31.25 | 0.0300 | ±0.0004 |
| 131.8 | 31.87 | 0.0312 | ±0.0006 |

## Ordering F3-5

The phonons are the learned potential's, from a supercell of 3400 atoms. In each of 40 shells of Q, 0.25 1/Å thick, 100 vectors were drawn at random. The table gives S(Q, E) in thousandths of fm² per meV and atom, averaged over ranges of Q in 1/Å. Empty rows are skipped. Below the optical modes the scattering comes from few of the vectors, and is the least sure. Warming fills the low modes, but its thermal factor also weakens every one-phonon line, so the warm spectrum can lie under the cold one at high energies.

| Energy (meV) | 20 K, Q 0 to 2 | 20 K, Q 2 to 4 | 20 K, Q 4 to 6 | 20 K, Q 6 to 8 | 20 K, Q 8 to 10 | 300 K, Q 2 to 10 |
| --- | --- | --- | --- | --- | --- | --- |
| 0.0 to 2.6 | 0.1 | 1.7 | 1.2 | 1.3 | 4.9 | 14.8 |
| 2.6 to 5.2 | 0.0 | 2.3 | 4.4 | 8.6 | 13.7 | 31.3 |
| 5.2 to 7.8 | 0.3 | 5.4 | 13.8 | 13.4 | 22.6 | 40.1 |
| 7.8 to 10.4 | 0.7 | 10.6 | 28.0 | 36.5 | 55.2 | 68.7 |
| 10.4 to 13.0 | 1.0 | 14.4 | 35.5 | 51.4 | 68.7 | 76.0 |
| 13.0 to 15.6 | 1.2 | 14.4 | 36.7 | 53.5 | 74.2 | 68.7 |
| 15.6 to 18.2 | 1.8 | 16.6 | 43.9 | 63.6 | 88.5 | 75.8 |
| 18.2 to 20.8 | 2.1 | 15.7 | 42.9 | 66.3 | 95.6 | 72.4 |
| 20.8 to 23.4 | 2.1 | 13.1 | 37.0 | 56.1 | 80.9 | 57.2 |
| 23.4 to 26.0 | 1.8 | 11.3 | 29.9 | 47.5 | 68.5 | 45.0 |
| 26.0 to 28.6 | 1.4 | 8.4 | 22.5 | 35.6 | 50.0 | 31.4 |
| 28.6 to 31.1 | 1.4 | 9.1 | 23.3 | 36.5 | 53.5 | 31.0 |
| 31.1 to 33.7 | 1.1 | 7.3 | 17.1 | 27.2 | 40.9 | 22.4 |
| 33.7 to 36.3 | 1.1 | 6.5 | 16.4 | 24.5 | 37.4 | 20.3 |
| 36.3 to 38.9 | 1.1 | 6.4 | 15.8 | 25.1 | 38.9 | 20.0 |
| 38.9 to 41.5 | 0.5 | 3.1 | 7.2 | 11.1 | 18.4 | 9.0 |
| 41.5 to 44.1 | 0.0 | 0.3 | 0.5 | 1.0 | 1.4 | 0.7 |
| 44.1 to 46.7 | 0.1 | 1.6 | 3.7 | 3.6 | 3.3 | 2.4 |
| 46.7 to 49.3 | 0.1 | 1.9 | 2.6 | 3.2 | 2.4 | 2.0 |
| 49.3 to 51.9 | 0.1 | 1.4 | 2.2 | 2.1 | 2.4 | 1.5 |
| 51.9 to 54.5 | 0.1 | 1.5 | 2.9 | 3.2 | 2.1 | 1.8 |
| 54.5 to 57.1 | 0.1 | 2.0 | 3.6 | 4.3 | 3.5 | 2.5 |
| 57.1 to 59.7 | 0.0 | 0.8 | 1.6 | 1.5 | 1.3 | 1.0 |
| 59.7 to 62.3 | 0.3 | 8.3 | 15.2 | 15.8 | 12.7 | 9.9 |
| 62.3 to 64.9 | 0.6 | 8.2 | 13.6 | 14.6 | 11.8 | 8.6 |
| 67.5 to 70.1 | 0.4 | 7.7 | 14.2 | 14.6 | 11.9 | 9.2 |
| 70.1 to 72.7 | 0.1 | 1.5 | 2.7 | 3.0 | 2.3 | 1.9 |
| 72.7 to 75.3 | 0.5 | 10.1 | 16.5 | 16.2 | 15.0 | 11.6 |
| 75.3 to 77.9 | 0.4 | 7.9 | 14.1 | 16.4 | 13.7 | 10.5 |
| 77.9 to 80.5 | 0.7 | 11.8 | 21.9 | 22.5 | 19.9 | 15.5 |
| 80.5 to 83.1 | 0.7 | 10.1 | 16.9 | 19.3 | 17.3 | 12.8 |
| 83.1 to 85.7 | 0.7 | 10.6 | 19.6 | 23.5 | 18.1 | 14.6 |
| 85.7 to 88.3 | 0.4 | 7.8 | 13.7 | 16.6 | 14.1 | 10.6 |
| 88.3 to 90.8 | 0.4 | 6.0 | 11.6 | 12.4 | 11.0 | 8.4 |
| 90.8 to 93.4 | 0.4 | 5.5 | 10.7 | 11.7 | 10.0 | 7.8 |
| 93.4 to 96.0 | 0.6 | 8.3 | 15.6 | 17.8 | 16.4 | 11.9 |
| 96.0 to 98.6 | 0.8 | 11.5 | 20.1 | 24.6 | 21.4 | 15.9 |
| 98.6 to 101.2 | 1.1 | 15.0 | 28.5 | 34.2 | 29.5 | 22.2 |
| 101.2 to 103.8 | 1.2 | 15.2 | 29.1 | 31.7 | 27.8 | 21.4 |
| 103.8 to 106.4 | 1.4 | 14.9 | 28.7 | 34.3 | 29.8 | 22.3 |
| 106.4 to 109.0 | 1.5 | 13.7 | 25.7 | 31.6 | 26.6 | 20.1 |
| 109.0 to 111.6 | 1.2 | 11.3 | 21.3 | 25.1 | 24.0 | 16.7 |
| 111.6 to 114.2 | 1.6 | 13.6 | 25.4 | 31.7 | 29.8 | 20.7 |
| 114.2 to 116.8 | 2.1 | 14.8 | 30.4 | 37.3 | 33.1 | 23.9 |
| 116.8 to 119.4 | 2.4 | 15.7 | 30.7 | 36.0 | 33.4 | 23.9 |
| 119.4 to 122.0 | 2.0 | 13.2 | 26.1 | 32.5 | 30.8 | 21.3 |
| 122.0 to 124.6 | 2.3 | 12.5 | 24.8 | 31.3 | 27.2 | 19.7 |
| 124.6 to 127.2 | 2.1 | 12.2 | 24.1 | 28.6 | 27.4 | 19.2 |
| 127.2 to 129.8 | 2.9 | 14.7 | 29.8 | 38.7 | 34.9 | 24.4 |
| 129.8 to 132.4 | 3.2 | 13.9 | 30.7 | 39.6 | 35.1 | 24.6 |
| 132.4 to 135.0 | 2.3 | 10.4 | 21.1 | 26.7 | 25.8 | 17.4 |
| 135.0 to 137.6 | 3.2 | 12.0 | 27.6 | 34.8 | 32.7 | 22.0 |
| 137.6 to 140.2 | 2.8 | 10.7 | 22.0 | 30.3 | 27.4 | 18.4 |
| 140.2 to 142.8 | 1.9 | 7.6 | 16.4 | 20.5 | 19.4 | 13.1 |
| 142.8 to 145.4 | 3.0 | 10.9 | 23.5 | 32.1 | 28.7 | 19.2 |
| 145.4 to 148.0 | 3.2 | 11.2 | 23.5 | 31.1 | 30.4 | 19.4 |
| 148.0 to 150.5 | 3.0 | 10.6 | 22.3 | 30.9 | 27.3 | 18.8 |
| 150.5 to 153.1 | 1.0 | 3.4 | 7.3 | 10.1 | 9.4 | 6.0 |
| 153.1 to 155.7 | 1.8 | 6.8 | 14.5 | 18.9 | 18.4 | 12.1 |
| 155.7 to 158.3 | 1.6 | 5.3 | 10.7 | 15.2 | 13.8 | 9.2 |
| 158.3 to 160.9 | 2.3 | 8.3 | 16.7 | 24.3 | 22.0 | 14.3 |
| 160.9 to 163.5 | 0.1 | 0.4 | 0.9 | 1.1 | 0.9 | 0.7 |
| 163.5 to 166.1 | 1.0 | 3.0 | 6.4 | 9.6 | 8.5 | 5.3 |
| 166.1 to 168.7 | 1.0 | 2.9 | 7.0 | 9.6 | 7.8 | 5.3 |
| 186.9 to 189.5 | 0.5 | 3.0 | 6.1 | 8.4 | 7.2 | 4.6 |
| 192.1 to 194.7 | 0.7 | 2.7 | 5.8 | 8.0 | 7.4 | 4.5 |
| 194.7 to 197.3 | 0.0 | 0.0 | 0.0 | 0.0 | 0.0 | 0.0 |

These are the peaks of the mean spectrum at 20 K. A peak is a bin, 1.30 meV wide, that stands over three combined standard errors above the dip between it and any higher one. The search starts after the first bin that lies wholly above 0.1 THz, and at most the ten highest are listed.

| Energy (meV) | THz | S (fm² per meV and atom) | Standard error of S over ten batches of directions |
| --- | --- | --- | --- |
| 12.3 | 2.98 | 0.0494 | ±0.0009 |
| 18.8 | 4.55 | 0.0554 | ±0.0007 |
| 99.3 | 24.01 | 0.0311 | ±0.0006 |
| 104.5 | 25.26 | 0.0336 | ±0.0004 |
| 114.9 | 27.77 | 0.0333 | ±0.0005 |
| 117.5 | 28.40 | 0.0337 | ±0.0004 |
| 127.8 | 30.91 | 0.0323 | ±0.0003 |
| 131.7 | 31.85 | 0.0320 | ±0.0005 |
| 143.4 | 34.68 | 0.0295 | ±0.0004 |
| 146.0 | 35.30 | 0.0309 | ±0.0004 |

## Limits

As a test, six supercells were drawn from the harmonic phonons' own distribution of displacements, with zero-point motion. This is the rms force that the harmonic constants miss in them, as a share of the whole, at the first of 100, 300 and 600 K where it passes 40%. The test's supercell is smaller than the phonons', and has harmonic constants of its own. A large share need not shift an element's mean frequency much.

| T (K) | All atoms of ordering F3-1 | H | Mg | S | Ca |
| --- | --- | --- | --- | --- | --- |
| 100 | 34% | 30% | 45% | 16% | 37% |
| 600 | 42% | 40% | 50% | 36% | 39% |

| T (K) | All atoms of ordering F3-5 | H | Mg | S | Ca |
| --- | --- | --- | --- | --- | --- |
| 100 | 35% | 31% | 47% | 17% | 36% |
| 300 | 42% | 39% | 57% | 27% | 37% |

The bars cover the sampling alone. Incoherent scattering, absorption, scattering by several phonons and the modes' widths are left out, as is which Q and E an instrument can reach. In ordering F3-1 42% of the rms force at 600 K isn't harmonic, so its values at that temperature and above are rough. For Mg in ordering F3-1 45% of the rms force isn't harmonic at 100 K, so that element's motion is rough from there. In ordering F3-5 42% of the rms force at 300 K isn't harmonic, so its values at that temperature and above are rough. For Mg in ordering F3-5 47% of the rms force isn't harmonic at 100 K, so that element's motion is rough from there. No separate long-range electric term is added to the phonons, so the splitting of longitudinal from transverse optical modes is missing at Γ and rough near it. Ordinary hydrogen scatters mostly incoherently, so a measured spectrum would follow its own motion instead.
